# Infrared spectrum and reflectivity: TbPrHf2F14, polymorph S42

The nominal charges in TbPrHf2F14 are Tb +3, Pr +3, Hf +4 and F -1.

## The lines

A vibration absorbs infrared light if it moves charge. Its dipole p is the sum over the atoms of the Born charge times the mass-weighted eigenvector over the root of the mass. The modes are from r²SCAN+rVV10 and the Born charges from r²SCAN, both in our DFT code. A line's strength, averaged over directions, is 974.88 |p|² in km/mol of cells, with p in e/√amu. For the strongest, at 473 cm⁻¹ (B), that is 974.88 × 2.39204 = 2332.0 km/mol, or 1166.0 for each of the cell's 2 formula units.

The log of the vibrations tells of the 4f electrons.

| cm⁻¹ | µm | Symmetry | Strength (km/mol per formula unit) | Share of all (%) | Share along x, y, z (%) | Kinetic energy and motion |
| --- | --- | --- | --- | --- | --- | --- |
| 43.3 | 231.0 | A (∥ b) | 0.347 | 0.0 | 0 100 0 | Hf 41%, Tb 21%, Pr 20% |
| 61.8 | 161.8 | B (⊥ b) | 27.5 | 0.5 | 10 0 90 | F 53%, Hf 42% |
| 66.5 | 150.3 | A (∥ b) | 8.92 | 0.2 | 0 100 0 | Hf 40%, F 27%, Pr 23% |
| 73.8 | 135.5 | A (∥ b) | 8.67 | 0.1 | 0 100 0 | F 48%, Hf 27%, Tb 23% |
| 79.7 | 125.5 | B (⊥ b) | 1.08 | 0.0 | 1 0 99 | Hf 49%, F 33% |
| 83.0 | 120.4 | A (∥ b) | 3.68 | 0.1 | 0 100 0 | Hf 48%, F 42% |
| 88.3 | 113.3 | B (⊥ b) | 0.782 | 0.0 | 55 0 45 | F 51%, Hf 39% |
| 96.6 | 103.6 | B (⊥ b) | 2.66 | 0.0 | 70 0 30 | Tb 46%, F 39% |
| 100.4 | 99.6 | A (∥ b) | 38.8 | 0.7 | 0 100 0 | F 40%, Pr 32%, Hf 19% |
| 106.1 | 94.2 | A (∥ b) | 0.530 | 0.0 | 0 100 0 | F 49%, Tb 24% |
| 106.1 | 94.2 | B (⊥ b) | 13.5 | 0.2 | 51 0 49 | F 48%, Pr 28%, Hf 17% |
| 113.5 | 88.1 | B (⊥ b) | 40.9 | 0.7 | 74 0 26 | Pr 34%, F 33%, Tb 20% |
| 116.6 | 85.7 | A (∥ b) | 19.8 | 0.3 | 0 100 0 | F 32%, Hf 27%, Pr 24% |
| 121.0 | 82.7 | B (⊥ b) | 11.3 | 0.2 | 100 0 0 | F 82% |
| 129.4 | 77.3 | B (⊥ b) | 11.6 | 0.2 | 21 0 79 | F 45%, Tb 32%, Pr 17% |
| 130.4 | 76.7 | A (∥ b) | 0.190 | 0.0 | 0 100 0 | F 55%, Hf 21% |
| 136.2 | 73.4 | A (∥ b) | 17.9 | 0.3 | 0 100 0 | F 58%, Hf 22%, Tb 15% |
| 137.2 | 72.9 | B (⊥ b) | 60.4 | 1.0 | 1 0 99 | F 67%, Hf 20% |
| 139.3 | 71.8 | B (⊥ b) | 26.1 | 0.4 | 23 0 77 | F 49%, Tb 26% |
| 142.9 | 70.0 | B (⊥ b) | 118 | 2.0 | 100 0 0 | F 58%, Pr 25%, Hf 15% |
| 143.2 | 69.9 | A (∥ b) | 3.85 | 0.1 | 0 100 0 | F 73%, Tb 16% |
| 149.3 | 67.0 | A (∥ b) | 15.3 | 0.3 | 0 100 0 | F 38%, Pr 25%, Tb 20% |
| 154.3 | 64.8 | B (⊥ b) | 9.75 | 0.2 | 27 0 73 | F 79%, Hf 17% |
| 155.5 | 64.3 | A (∥ b) | 3.94 | 0.1 | 0 100 0 | F 69%, Hf 16% |
| 159.1 | 62.9 | B (⊥ b) | 59.2 | 1.0 | 73 0 27 | F 67%, Tb 23% |
| 161.6 | 61.9 | A (∥ b) | 148 | 2.5 | 0 100 0 | F 73%, Hf 16% |
| 162.5 | 61.5 | A (∥ b) | 3.52 | 0.1 | 0 100 0 | F 55%, Pr 18%, Tb 17% |
| 163.8 | 61.0 | B (⊥ b) | 92.2 | 1.6 | 13 0 87 | F 78% |
| 168.1 | 59.5 | B (⊥ b) | 42.1 | 0.7 | 7 0 93 | F 76% |
| 172.3 | 58.0 | A (∥ b) | 47.4 | 0.8 | 0 100 0 | F 72% |
| 174.2 | 57.4 | B (⊥ b) | 3.77 | 0.1 | 71 0 29 | F 78%, Hf 16% |
| 178.1 | 56.1 | A (∥ b) | 84.0 | 1.4 | 0 100 0 | F 65%, Hf 27% |
| 184.0 | 54.3 | A (∥ b) | 9.84 | 0.2 | 0 100 0 | F 83% |
| 186.5 | 53.6 | B (⊥ b) | 97.0 | 1.6 | 90 0 10 | F 64%, Hf 18% |
| 192.0 | 52.1 | A (∥ b) | 9.58 | 0.2 | 0 100 0 | F 68% |
| 196.4 | 50.9 | B (⊥ b) | 70.5 | 1.2 | 100 0 0 | F 81%, Hf 15% |
| 197.8 | 50.6 | A (∥ b) | 0.450 | 0.0 | 0 100 0 | F 91% |
| 201.0 | 49.8 | B (⊥ b) | 12.2 | 0.2 | 3 0 97 | F 65% |
| 203.7 | 49.1 | B (⊥ b) | 5.28 | 0.1 | 96 0 4 | F 70%, Hf 17% |
| 204.5 | 48.9 | A (∥ b) | 187 | 3.1 | 0 100 0 | F 77% |
| 211.3 | 47.3 | B (⊥ b) | 4.24 | 0.1 | 33 0 67 | F 64%, Hf 18%, Pr 16% |
| 212.9 | 47.0 | A (∥ b) | 63.2 | 1.1 | 0 100 0 | F 94% |
| 214.6 | 46.6 | A (∥ b) | 17.1 | 0.3 | 0 100 0 | F 78% |
| 217.2 | 46.0 | B (⊥ b) | 12.2 | 0.2 | 81 0 19 | F 76% |
| 225.3 | 44.4 | A (∥ b) | 88.7 | 1.5 | 0 100 0 | F 90% |
| 226.9 | 44.1 | B (⊥ b) | 89.5 | 1.5 | 93 0 7 | F 89% |
| 231.1 | 43.3 | B (⊥ b) | 3.37 | 0.1 | 30 0 70 | F 91% |
| 233.1 | 42.9 | A (∥ b) | 0.247 | 0.0 | 0 100 0 | F 66% |
| 240.8 | 41.5 | B (⊥ b) | 220 | 3.7 | 0 0 100 | F 65%, Hf 17% |
| 243.2 | 41.1 | B (⊥ b) | 60.5 | 1.0 | 46 0 54 | F 93% |
| 244.7 | 40.9 | A (∥ b) | 3.90 | 0.1 | 0 100 0 | F 95% |
| 259.6 | 38.5 | B (⊥ b) | 104 | 1.8 | 96 0 4 | F 89% |
| 260.2 | 38.4 | A (∥ b) | 13.4 | 0.2 | 0 100 0 | F 84% |
| 263.9 | 37.9 | A (∥ b) | 18.8 | 0.3 | 0 100 0 | F 94% |
| 267.8 | 37.3 | B (⊥ b) | 0.816 | 0.0 | 96 0 4 | F 82% |
| 268.0 | 37.3 | A (∥ b) | 0.483 | 0.0 | 0 100 0 | F 88% |
| 273.3 | 36.6 | B (⊥ b) | 337 | 5.7 | 2 0 98 | F 87% |
| 281.4 | 35.5 | B (⊥ b) | 80.9 | 1.4 | 79 0 21 | F 79% |
| 286.9 | 34.9 | A (∥ b) | 0.0824 | 0.0 | 0 100 0 | F 94% |
| 294.4 | 34.0 | B (⊥ b) | 7.26 | 0.1 | 78 0 22 | F 92% |
| 300.4 | 33.3 | A (∥ b) | 8.06 | 0.1 | 0 100 0 | F 89% |
| 305.8 | 32.7 | A (∥ b) | 2.16 | 0.0 | 0 100 0 | F 79%, Hf 16% |
| 307.1 | 32.6 | B (⊥ b) | 13.4 | 0.2 | 81 0 19 | F 92% |
| 313.2 | 31.9 | A (∥ b) | 2.10 | 0.0 | 0 100 0 | F 92% |
| 319.7 | 31.3 | A (∥ b) | 7.98 | 0.1 | 0 100 0 | F 94% |
| 320.7 | 31.2 | B (⊥ b) | 70.1 | 1.2 | 97 0 3 | F 96% |
| 328.6 | 30.4 | B (⊥ b) | 20.8 | 0.4 | 96 0 4 | F 94% |
| 329.1 | 30.4 | A (∥ b) | 2.15 | 0.0 | 0 100 0 | F 99% |
| 332.4 | 30.1 | B (⊥ b) | 86.3 | 1.5 | 49 0 51 | F 97% |
| 342.6 | 29.2 | A (∥ b) | 94.8 | 1.6 | 0 100 0 | F 91% |
| 342.7 | 29.2 | B (⊥ b) | 14.7 | 0.2 | 100 0 0 | F 96% |
| 349.0 | 28.7 | A (∥ b) | 56.6 | 1.0 | 0 100 0 | F 82% |
| 350.4 | 28.5 | B (⊥ b) | 45.7 | 0.8 | 57 0 43 | F 98%; stretches Hf–F |
| 352.8 | 28.3 | A (∥ b) | 15.7 | 0.3 | 0 100 0 | F 91% |
| 357.3 | 28.0 | A (∥ b) | 1.52 | 0.0 | 0 100 0 | F 99% |
| 363.7 | 27.5 | A (∥ b) | 19.8 | 0.3 | 0 100 0 | F 96% |
| 365.9 | 27.3 | B (⊥ b) | 7.54 | 0.1 | 55 0 45 | F 96% |
| 381.4 | 26.2 | B (⊥ b) | 115 | 1.9 | 50 0 50 | F 99% |
| 385.9 | 25.9 | A (∥ b) | 0.0108 | 0.0 | 0 100 0 | F 99% |
| 390.1 | 25.6 | A (∥ b) | 5.46 | 0.1 | 0 100 0 | F 97% |
| 392.2 | 25.5 | B (⊥ b) | 6.04 | 0.1 | 61 0 39 | F 98% |
| 411.2 | 24.3 | A (∥ b) | 53.6 | 0.9 | 0 100 0 | F 96%; stretches Hf–F |
| 414.6 | 24.1 | B (⊥ b) | 265 | 4.5 | 4 0 96 | F 97%; stretches Hf–F |
| 426.2 | 23.5 | A (∥ b) | 68.4 | 1.2 | 0 100 0 | F 96%; stretches Hf–F |
| 430.9 | 23.2 | B (⊥ b) | 205 | 3.5 | 53 0 47 | F 98%; stretches Hf–F |
| 434.8 | 23.0 | A (∥ b) | 8.84 | 0.1 | 0 100 0 | F 97%; stretches Hf–F |
| 440.3 | 22.7 | A (∥ b) | 95.8 | 1.6 | 0 100 0 | F 97%; stretches Hf–F |
| 440.3 | 22.7 | B (⊥ b) | 82.8 | 1.4 | 66 0 34 | F 97%; stretches Hf–F |
| 442.7 | 22.6 | B (⊥ b) | 0.286 | 0.0 | 51 0 49 | F 93%; stretches Hf–F |
| 445.2 | 22.5 | B (⊥ b) | 10.5 | 0.2 | 84 0 16 | F 99%; stretches Hf–F |
| 447.4 | 22.3 | A (∥ b) | 4.15 | 0.1 | 0 100 0 | F 99%; stretches Hf–F |
| 453.5 | 22.1 | A (∥ b) | 211 | 3.6 | 0 100 0 | F 98%; stretches Hf–F |
| 461.6 | 21.7 | B (⊥ b) | 39.2 | 0.7 | 78 0 22 | F 97%; stretches Hf–F |
| 472.8 | 21.1 | B (⊥ b) | 1166 | 19.7 | 64 0 36 | F 92%; stretches Hf–F |
| 479.4 | 20.9 | A (∥ b) | 11.5 | 0.2 | 0 100 0 | F 89%; stretches Hf–F |
| 490.5 | 20.4 | B (⊥ b) | 0.521 | 0.0 | 73 0 27 | F 96%; stretches Hf–F |
| 500.7 | 20.0 | A (∥ b) | 281 | 4.7 | 0 100 0 | F 96%; stretches Hf–F |
| 506.7 | 19.7 | A (∥ b) | 35.5 | 0.6 | 0 100 0 | F 97%; stretches Hf–F |
| 558.5 | 17.9 | A (∥ b) | 3.47 | 0.1 | 0 100 0 | F 91%; stretches Hf–F |
| 560.5 | 17.8 | B (⊥ b) | 223 | 3.8 | 38 0 62 | F 98%; stretches Hf–F |
| 579.5 | 17.3 | B (⊥ b) | 55.0 | 0.9 | 29 0 71 | F 94%; stretches Hf–F |
| 608.7 | 16.4 | B (⊥ b) | 65.0 | 1.1 | 77 0 23 | F 99%; stretches Hf–F |
| 619.4 | 16.1 | A (∥ b) | 0.0268 | 0.0 | 0 100 0 | F 99%; stretches Hf–F |
| 629.0 | 15.9 | B (⊥ b) | 0.807 | 0.0 | 1 0 99 | F 94%; stretches Hf–F |
| 634.6 | 15.8 | A (∥ b) | 4.95 | 0.1 | 0 100 0 | F 94%; stretches Hf–F |

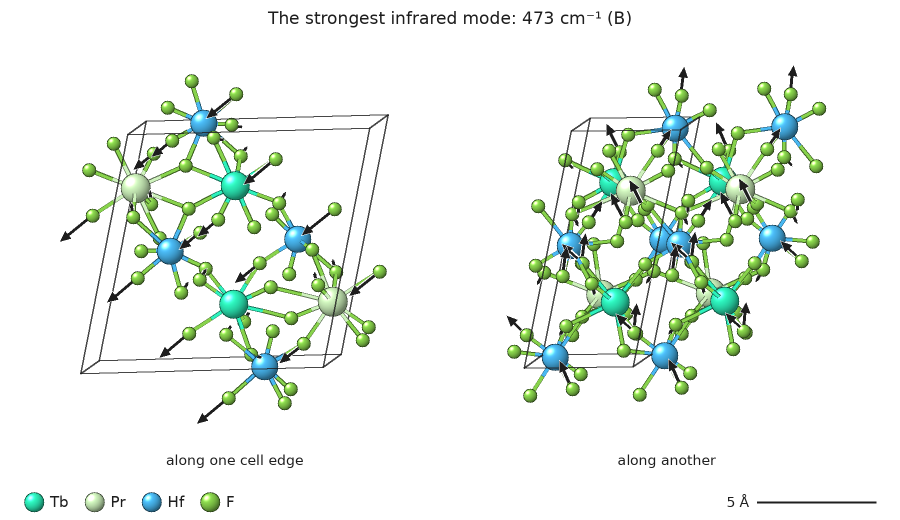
The strongest infrared mode of polymorph S42 of TbPrHf2F14, at 473 cm⁻¹ (B). Its kinetic energy and motion: F 92%; stretches Hf–F. The arrows give the atoms' displacements, much enlarged and seen along two edges of the cell. Those under 15% of the largest are left out.

## The spectrum

A line's oscillator tensor is S(αβ) = 4π(e²/4πε₀) p(α) p(β)/V, with e²/4πε₀ = 14.400 eV Å and V = 458.05 Å³, times 521.47² to put it in cm⁻². With ε∞, from the permittivity's run, in the last row:

| cm⁻¹ | S xx | yy | zz | yz | xz | xy |
| --- | --- | --- | --- | --- | --- | --- |
| 43.3 | 0 | 76 | 0 | 0 | 0 | 0 |
| 61.8 | 631 | 0 | 5438 | 0 | -1853 | 0 |
| 66.5 | 0 | 1965 | 0 | 0 | 0 | 0 |
| 73.8 | 0 | 1911 | 0 | 0 | 0 | 0 |
| 79.7 | 2 | 0 | 236 | 0 | -21 | 0 |
| 83.0 | 0 | 811 | 0 | 0 | 0 | 0 |
| 88.3 | 95 | 0 | 78 | 0 | 86 | 0 |
| 96.6 | 411 | 0 | 175 | 0 | -269 | 0 |
| 100.4 | 0 | 8554 | 0 | 0 | 0 | 0 |
| 106.1 | 0 | 117 | 0 | 0 | 0 | 0 |
| 106.1 | 1530 | 0 | 1449 | 0 | -1489 | 0 |
| 113.5 | 6693 | 0 | 2316 | 0 | -3937 | 0 |
| 116.6 | 0 | 4365 | 0 | 0 | 0 | 0 |
| 121.0 | 2494 | 0 | 0 | 0 | -3 | 0 |
| 129.4 | 545 | 0 | 2017 | 0 | 1048 | 0 |
| 130.4 | 0 | 42 | 0 | 0 | 0 | 0 |
| 136.2 | 0 | 3946 | 0 | 0 | 0 | 0 |
| 137.2 | 91 | 0 | 13225 | 0 | -1097 | 0 |
| 139.3 | 1339 | 0 | 4419 | 0 | -2433 | 0 |
| 142.9 | 25801 | 0 | 121 | 0 | -1770 | 0 |
| 143.2 | 0 | 850 | 0 | 0 | 0 | 0 |
| 149.3 | 0 | 3369 | 0 | 0 | 0 | 0 |
| 154.3 | 570 | 0 | 1578 | 0 | 948 | 0 |
| 155.5 | 0 | 869 | 0 | 0 | 0 | 0 |
| 159.1 | 9547 | 0 | 3498 | 0 | 5779 | 0 |
| 161.6 | 0 | 32679 | 0 | 0 | 0 | 0 |
| 162.5 | 0 | 776 | 0 | 0 | 0 | 0 |
| 163.8 | 2551 | 0 | 17770 | 0 | -6733 | 0 |
| 168.1 | 605 | 0 | 8664 | 0 | 2288 | 0 |
| 172.3 | 0 | 10456 | 0 | 0 | 0 | 0 |
| 174.2 | 591 | 0 | 240 | 0 | 376 | 0 |
| 178.1 | 0 | 18512 | 0 | 0 | 0 | 0 |
| 184.0 | 0 | 2168 | 0 | 0 | 0 | 0 |
| 186.5 | 19202 | 0 | 2179 | 0 | -6468 | 0 |
| 192.0 | 0 | 2111 | 0 | 0 | 0 | 0 |
| 196.4 | 15513 | 0 | 34 | 0 | 721 | 0 |
| 197.8 | 0 | 99 | 0 | 0 | 0 | 0 |
| 201.0 | 84 | 0 | 2594 | 0 | -467 | 0 |
| 203.7 | 1119 | 0 | 44 | 0 | 222 | 0 |
| 204.5 | 0 | 41119 | 0 | 0 | 0 | 0 |
| 211.3 | 306 | 0 | 629 | 0 | -438 | 0 |
| 212.9 | 0 | 13934 | 0 | 0 | 0 | 0 |
| 214.6 | 0 | 3759 | 0 | 0 | 0 | 0 |
| 217.2 | 2183 | 0 | 509 | 0 | -1054 | 0 |
| 225.3 | 0 | 19545 | 0 | 0 | 0 | 0 |
| 226.9 | 18370 | 0 | 1364 | 0 | -5006 | 0 |
| 231.1 | 221 | 0 | 521 | 0 | -339 | 0 |
| 233.1 | 0 | 54 | 0 | 0 | 0 | 0 |
| 240.8 | 83 | 0 | 48507 | 0 | -2002 | 0 |
| 243.2 | 6081 | 0 | 7253 | 0 | -6641 | 0 |
| 244.7 | 0 | 858 | 0 | 0 | 0 | 0 |
| 259.6 | 22070 | 0 | 883 | 0 | 4415 | 0 |
| 260.2 | 0 | 2944 | 0 | 0 | 0 | 0 |
| 263.9 | 0 | 4133 | 0 | 0 | 0 | 0 |
| 267.8 | 173 | 0 | 6 | 0 | -33 | 0 |
| 268.0 | 0 | 107 | 0 | 0 | 0 | 0 |
| 273.3 | 1841 | 0 | 72341 | 0 | -11540 | 0 |
| 281.4 | 14017 | 0 | 3822 | 0 | 7319 | 0 |
| 286.9 | 0 | 18 | 0 | 0 | 0 | 0 |
| 294.4 | 1244 | 0 | 355 | 0 | 665 | 0 |
| 300.4 | 0 | 1777 | 0 | 0 | 0 | 0 |
| 305.8 | 0 | 475 | 0 | 0 | 0 | 0 |
| 307.1 | 2394 | 0 | 563 | 0 | -1161 | 0 |
| 313.2 | 0 | 462 | 0 | 0 | 0 | 0 |
| 319.7 | 0 | 1758 | 0 | 0 | 0 | 0 |
| 320.7 | 14952 | 0 | 506 | 0 | -2752 | 0 |
| 328.6 | 4402 | 0 | 191 | 0 | -917 | 0 |
| 329.1 | 0 | 473 | 0 | 0 | 0 | 0 |
| 332.4 | 9395 | 0 | 9629 | 0 | 9511 | 0 |
| 342.6 | 0 | 20895 | 0 | 0 | 0 | 0 |
| 342.7 | 3248 | 0 | 1 | 0 | 49 | 0 |
| 349.0 | 0 | 12480 | 0 | 0 | 0 | 0 |
| 350.4 | 5710 | 0 | 4356 | 0 | -4987 | 0 |
| 352.8 | 0 | 3465 | 0 | 0 | 0 | 0 |
| 357.3 | 0 | 335 | 0 | 0 | 0 | 0 |
| 363.7 | 0 | 4365 | 0 | 0 | 0 | 0 |
| 365.9 | 907 | 0 | 754 | 0 | 827 | 0 |
| 381.4 | 12554 | 0 | 12750 | 0 | -12652 | 0 |
| 385.9 | 0 | 2 | 0 | 0 | 0 | 0 |
| 390.1 | 0 | 1204 | 0 | 0 | 0 | 0 |
| 392.2 | 813 | 0 | 518 | 0 | -649 | 0 |
| 411.2 | 0 | 11813 | 0 | 0 | 0 | 0 |
| 414.6 | 2546 | 0 | 55963 | 0 | -11937 | 0 |
| 426.2 | 0 | 15077 | 0 | 0 | 0 | 0 |
| 430.9 | 24036 | 0 | 21247 | 0 | -22598 | 0 |
| 434.8 | 0 | 1949 | 0 | 0 | 0 | 0 |
| 440.3 | 0 | 21114 | 0 | 0 | 0 | 0 |
| 440.3 | 11997 | 0 | 6260 | 0 | -8666 | 0 |
| 442.7 | 32 | 0 | 31 | 0 | -32 | 0 |
| 445.2 | 1939 | 0 | 364 | 0 | 840 | 0 |
| 447.4 | 0 | 915 | 0 | 0 | 0 | 0 |
| 453.5 | 0 | 46476 | 0 | 0 | 0 | 0 |
| 461.6 | 6783 | 0 | 1866 | 0 | -3558 | 0 |
| 472.8 | 164355 | 0 | 92611 | 0 | 123374 | 0 |
| 479.4 | 0 | 2527 | 0 | 0 | 0 | 0 |
| 490.5 | 84 | 0 | 31 | 0 | -51 | 0 |
| 500.7 | 0 | 61902 | 0 | 0 | 0 | 0 |
| 506.7 | 0 | 7820 | 0 | 0 | 0 | 0 |
| 558.5 | 0 | 765 | 0 | 0 | 0 | 0 |
| 560.5 | 18485 | 0 | 30569 | 0 | -23771 | 0 |
| 579.5 | 3507 | 0 | 8619 | 0 | -5498 | 0 |
| 608.7 | 10963 | 0 | 3359 | 0 | -6068 | 0 |
| 619.4 | 0 | 6 | 0 | 0 | 0 | 0 |
| 629.0 | 1 | 0 | 177 | 0 | -13 | 0 |
| 634.6 | 0 | 1092 | 0 | 0 | 0 | 0 |
| ε∞ | 2.551 | 2.498 | 2.551 | 0.000 | -0.036 | 0.000 |

Each line is a damped oscillator, which adds S/(ω₀² − ω² − iγω) to ε∞. A harmonic calculation gives no γ, so for drawing and tabulating the curves it is set to 3 cm⁻¹ plus 2% of ω₀, which is a setting and not a result. The peaks' heights rest on that, and their areas don't. With the complex index N = √ε, the reflectivity at normal incidence is |(N − 1)/(N + 1)|² and the absorption coefficient is 4πω Im N, with ω in cm⁻¹. Where a line is strong enough for its longitudinal frequency to lie well above it compared with the damping, the real part of the permittivity along its polarisation is negative over much of the range between the two, so light of that polarisation is strongly reflected there (a reststrahlen band), with a peak reflectivity that depends on the assumed damping. The permittivity has off-diagonal entries, which mix the polarisations, so these curves from its diagonal are approximate.

| cm⁻¹ | ε xx (real, imaginary) | ε yy (real, imaginary) | ε zz (real, imaginary) | Reflectivity along x, y, z (%) | Mean absorption (cm⁻¹) |
| --- | --- | --- | --- | --- | --- |
| 8 | 9.12, 0.01 | 10.52, 0.02 | 10.07, 0.02 | 25.3 28.0 27.1 | 0.288 |
| 16 | 9.17, 0.02 | 10.62, 0.04 | 10.18, 0.05 | 25.4 28.1 27.3 | 1.21 |
| 24 | 9.26, 0.04 | 10.78, 0.07 | 10.39, 0.08 | 25.5 28.4 27.7 | 2.98 |
| 32 | 9.39, 0.06 | 11.06, 0.11 | 10.74, 0.13 | 25.8 28.9 28.3 | 6.23 |
| 40 | 9.59, 0.08 | 11.55, 0.27 | 11.35, 0.24 | 26.2 29.8 29.4 | 14.8 |
| 48 | 9.91, 0.14 | 11.79, 0.31 | 12.59, 0.54 | 26.8 30.1 31.4 | 28.6 |
| 56 | 10.56, 0.39 | 13.00, 0.52 | 16.37, 2.55 | 28.0 32.0 36.8 | 105 |
| 64 | 8.90, 1.28 | 16.08, 3.42 | -0.48, 9.96 | 25.1 36.8 43.2 | 784 |
| 72 | 10.05, 0.28 | 12.72, 4.81 | 6.16, 1.04 | 27.1 33.6 18.5 | 277 |
| 80 | 10.86, 0.31 | 10.84, 2.04 | 8.05, 1.11 | 28.6 29.1 23.2 | 184 |
| 88 | 11.82, 0.67 | 12.10, 1.48 | 9.27, 0.65 | 30.2 30.9 25.6 | 153 |
| 96 | 13.07, 1.54 | 17.80, 4.77 | 10.56, 0.93 | 32.3 39.1 28.1 | 368 |
| 104 | 15.48, 2.98 | 4.03, 6.18 | 12.45, 2.29 | 35.9 27.4 31.7 | 868 |
| 112 | 16.45, 9.84 | 10.90, 2.97 | 12.08, 3.96 | 41.0 29.7 32.1 | 1020 |
| 120 | 10.04, 5.85 | 7.13, 3.55 | 11.58, 1.69 | 31.4 24.0 30.1 | 896 |
| 128 | 12.44, 3.00 | 11.66, 1.74 | 16.06, 4.56 | 32.0 30.3 37.2 | 664 |
| 136 | 19.66, 6.33 | 13.44, 6.42 | 17.86, 17.74 | 41.4 35.7 47.7 | 1977 |
| 144 | -1.25, 28.38 | 14.82, 4.09 | 2.95, 5.27 | 59.9 35.6 24.8 | 3390 |
| 152 | 3.31, 5.53 | 17.97, 6.70 | 10.70, 4.23 | 25.5 40.1 30.5 | 1696 |
| 160 | 2.23, 11.53 | 24.72, 28.35 | 14.32, 12.32 | 41.4 55.1 41.9 | 4177 |
| 168 | 2.69, 3.88 | 4.05, 12.05 | -3.40, 15.24 | 19.6 40.6 54.1 | 4344 |
| 176 | 7.49, 3.15 | 5.57, 17.95 | -0.82, 3.05 | 24.0 47.9 31.6 | 3352 |
| 184 | 13.31, 11.51 | -2.01, 8.26 | 3.47, 2.37 | 40.6 45.0 14.1 | 3362 |
| 192 | 3.28, 9.15 | 5.74, 6.02 | 4.33, 1.53 | 35.5 27.5 13.9 | 2647 |
| 200 | -3.34, 7.35 | 15.72, 13.30 | 6.23, 2.61 | 49.4 43.4 20.7 | 3737 |
| 208 | 1.19, 2.63 | -7.30, 19.02 | 6.89, 1.51 | 15.3 61.4 20.8 | 4291 |
| 216 | 4.86, 3.41 | -8.86, 11.70 | 8.84, 1.73 | 19.8 64.3 25.2 | 4030 |
| 224 | 7.52, 7.99 | -3.82, 12.88 | 11.78, 2.61 | 32.6 53.4 30.8 | 4344 |
| 232 | -0.90, 4.89 | -8.66, 3.95 | 16.21, 5.79 | 35.3 77.9 38.0 | 5284 |
| 240 | 3.35, 3.64 | -4.40, 1.69 | 13.41, 27.95 | 18.7 75.7 54.5 | 6027 |
| 248 | 3.17, 3.12 | -2.37, 1.32 | -4.22, 8.41 | 16.5 63.6 52.7 | 5201 |
| 256 | 6.99, 6.79 | -0.29, 1.69 | 3.74, 4.11 | 30.0 23.4 20.7 | 3355 |
| 264 | -1.74, 5.75 | -1.40, 3.11 | 10.66, 6.65 | 41.1 37.5 33.1 | 4971 |
| 272 | 1.83, 3.18 | -1.05, 0.95 | 9.25, 29.60 | 16.9 47.8 56.2 | 6114 |
| 280 | 2.50, 6.30 | 0.17, 0.54 | -12.57, 10.77 | 28.7 12.8 72.3 | 6715 |
| 288 | -0.31, 2.53 | 1.10, 0.49 | -7.14, 3.26 | 25.3 1.3 76.2 | 5023 |
| 296 | 1.56, 1.60 | 1.97, 0.75 | -3.62, 1.65 | 8.0 4.2 71.0 | 3464 |
| 304 | 3.27, 1.66 | 2.04, 0.99 | -1.47, 1.14 | 11.2 5.4 53.0 | 2644 |
| 312 | 4.36, 2.21 | 2.78, 0.89 | -0.09, 0.93 | 15.6 7.4 19.7 | 1958 |
| 320 | 4.32, 6.06 | 3.32, 1.30 | 1.27, 1.11 | 27.0 10.3 5.0 | 2759 |
| 328 | 2.23, 4.89 | 4.35, 1.37 | 2.52, 2.23 | 24.1 13.7 12.0 | 3063 |
| 336 | 0.24, 3.52 | 6.29, 3.09 | 0.41, 2.49 | 24.5 21.7 18.5 | 4092 |
| 344 | 1.32, 2.56 | 2.88, 8.05 | 1.68, 1.32 | 14.5 33.3 6.4 | 4386 |
| 352 | 1.10, 2.36 | -1.16, 5.35 | 1.77, 1.75 | 13.9 37.6 8.9 | 4845 |
| 360 | 2.02, 1.12 | -0.22, 2.45 | 2.57, 0.97 | 5.9 24.0 6.9 | 2764 |
| 368 | 3.08, 1.15 | 0.12, 1.49 | 3.61, 1.14 | 9.1 16.3 10.9 | 2237 |
| 376 | 4.27, 2.05 | 1.30, 0.78 | 4.91, 2.18 | 14.9 2.9 16.8 | 2037 |
| 384 | 2.17, 2.98 | 2.30, 0.74 | 3.01, 3.26 | 15.6 5.3 17.0 | 3144 |
| 392 | 2.76, 1.29 | 2.96, 0.93 | 4.12, 1.78 | 8.6 8.2 13.9 | 1768 |
| 400 | 3.84, 0.91 | 3.99, 1.12 | 6.23, 2.24 | 11.2 12.1 20.1 | 1593 |
| 408 | 5.02, 1.11 | 4.96, 2.71 | 8.97, 5.80 | 15.3 18.2 30.2 | 3006 |
| 416 | 5.93, 1.80 | 3.79, 2.88 | 1.11, 12.16 | 18.7 16.4 43.8 | 5955 |
| 424 | 7.54, 3.03 | 4.84, 4.18 | 0.08, 5.42 | 24.0 21.9 31.9 | 5427 |
| 432 | 5.67, 6.32 | 4.00, 4.20 | -0.26, 6.12 | 28.1 21.1 35.1 | 7098 |
| 440 | 4.65, 5.08 | 3.77, 6.49 | -0.22, 3.70 | 24.3 28.4 28.1 | 7053 |
| 448 | 5.59, 3.60 | 3.36, 6.87 | 1.28, 2.35 | 21.5 29.7 13.3 | 5680 |
| 456 | 9.13, 4.73 | -2.70, 8.25 | 3.77, 2.76 | 28.8 47.4 16.0 | 7289 |
| 464 | 12.81, 10.76 | -2.31, 2.89 | 6.49, 5.98 | 39.5 47.6 27.9 | 8187 |
| 472 | 3.41, 28.04 | -0.19, 1.76 | 1.50, 15.88 | 57.2 21.8 48.3 | 14239 |
| 480 | -13.38, 12.23 | 1.27, 1.94 | -7.80, 7.00 | 72.2 10.7 66.4 | 15516 |
| 488 | -9.02, 4.23 | 2.98, 2.66 | -5.18, 2.49 | 77.7 14.4 72.7 | 12533 |
| 496 | -5.97, 2.06 | 4.27, 6.95 | -3.31, 1.26 | 79.6 29.5 73.9 | 11895 |
| 504 | -4.12, 1.22 | -3.84, 8.75 | -2.13, 0.79 | 79.8 51.5 71.9 | 12927 |
| 512 | -2.89, 0.84 | -4.76, 3.24 | -1.29, 0.58 | 78.3 65.5 65.6 | 11094 |
| 520 | -1.98, 0.63 | -3.20, 1.34 | -0.63, 0.49 | 74.8 71.7 51.2 | 8919 |
| 528 | -1.26, 0.54 | -2.14, 0.73 | -0.05, 0.47 | 67.1 73.6 22.9 | 6948 |
| 536 | -0.63, 0.53 | -1.45, 0.48 | 0.54, 0.55 | 49.3 73.2 4.5 | 5410 |
| 544 | 0.00, 0.66 | -0.95, 0.35 | 1.21, 0.83 | 18.2 70.2 3.2 | 4378 |
| 552 | 0.65, 1.22 | -0.58, 0.30 | 1.99, 1.81 | 8.3 62.3 9.3 | 4583 |
| 560 | -0.02, 2.57 | -0.36, 0.29 | 0.63, 4.08 | 22.5 53.1 24.9 | 7282 |
| 568 | -1.02, 1.40 | -0.16, 0.19 | -1.23, 2.22 | 39.2 48.8 37.3 | 7139 |
| 576 | -0.53, 0.93 | 0.05, 0.15 | -0.67, 1.61 | 33.1 28.8 30.4 | 5367 |
| 584 | -0.40, 0.71 | 0.22, 0.12 | -0.98, 1.18 | 33.1 12.4 41.5 | 4959 |
| 592 | 0.01, 0.52 | 0.37, 0.10 | -0.58, 0.58 | 19.2 5.9 44.8 | 3547 |
| 600 | 0.43, 0.73 | 0.50, 0.09 | -0.16, 0.46 | 7.3 2.9 29.4 | 2740 |
| 608 | 0.15, 1.34 | 0.62, 0.09 | -0.03, 0.57 | 15.1 1.4 20.3 | 3501 |
| 616 | -0.37, 0.74 | 0.73, 0.09 | -0.03, 0.35 | 31.3 0.7 25.4 | 3243 |
| 624 | -0.10, 0.34 | 0.83, 0.10 | 0.18, 0.21 | 31.2 0.3 14.4 | 1961 |
| 632 | 0.15, 0.20 | 0.90, 0.15 | 0.35, 0.15 | 16.7 0.2 6.8 | 1158 |
| 640 | 0.33, 0.14 | 0.89, 0.12 | 0.49, 0.11 | 7.1 0.2 3.2 | 722 |
| 648 | 0.48, 0.11 | 0.96, 0.07 | 0.61, 0.09 | 3.3 0.0 1.6 | 479 |
| 656 | 0.61, 0.09 | 1.03, 0.05 | 0.72, 0.08 | 1.6 0.0 0.7 | 362 |
| 664 | 0.71, 0.08 | 1.10, 0.05 | 0.81, 0.07 | 0.8 0.1 0.3 | 294 |
| 672 | 0.81, 0.07 | 1.16, 0.04 | 0.89, 0.06 | 0.3 0.1 0.1 | 248 |
| 680 | 0.89, 0.06 | 1.21, 0.04 | 0.97, 0.05 | 0.1 0.2 0.0 | 215 |
| 688 | 0.96, 0.05 | 1.26, 0.03 | 1.03, 0.05 | 0.0 0.3 0.0 | 190 |
| 696 | 1.03, 0.05 | 1.30, 0.03 | 1.10, 0.04 | 0.0 0.4 0.1 | 170 |
| 704 | 1.09, 0.04 | 1.35, 0.03 | 1.15, 0.04 | 0.1 0.6 0.1 | 154 |
| 712 | 1.15, 0.04 | 1.39, 0.03 | 1.21, 0.04 | 0.1 0.7 0.2 | 140 |
| 720 | 1.20, 0.04 | 1.42, 0.02 | 1.25, 0.03 | 0.2 0.8 0.3 | 129 |
| 728 | 1.25, 0.03 | 1.46, 0.02 | 1.30, 0.03 | 0.3 0.9 0.4 | 119 |
| 736 | 1.30, 0.03 | 1.49, 0.02 | 1.34, 0.03 | 0.4 1.0 0.5 | 110 |

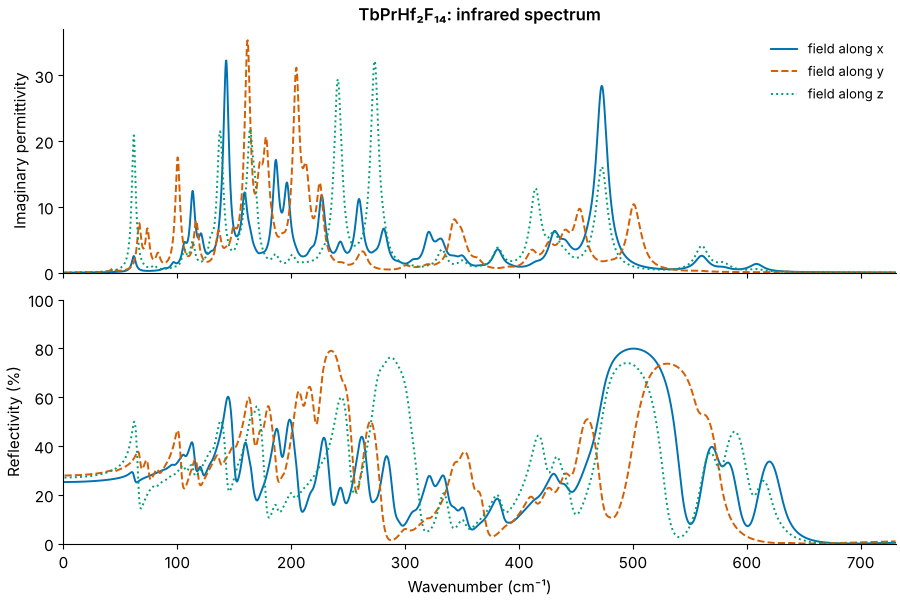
The imaginary permittivity (top) and the reflectivity at normal incidence (bottom) of polymorph S42 of TbPrHf2F14, for light polarised along each Cartesian axis. Each line has an assumed width of 3 cm⁻¹ plus 2% of its frequency.

Without damping, the widest bands of negative permittivity are 473–542 cm⁻¹ along x; 507–557 cm⁻¹ along y; 473–528 cm⁻¹ along z.

## Error bars

The whole strength is 5931 ± 1 km/mol per formula unit. None of the tests changes it in these digits. With the field's response in HSE06 instead it is 5797 km/mol per formula unit, which the error bar leaves out.

The error bars are numerical, and rounded up. They leave out the functional's own error, which is usually the larger, and all effects of temperature.

## Limits

Widths are assumed. Overtones, combinations, free carriers and the shifts that a powder's grains cause are left out.
